# The search for the structures of Si3Ge3C10Se2S2N20F20

The nominal charges in Si3Ge3C10Se2S2N20F20 are Si +4, Ge +4, C +4, Se +4, S +4, N -3 and F -1. A search relaxed 48480 starts, in cells of up to 60 atoms, and found 5899 distinct states, numbered from the lowest. These energies come from a learned interatomic potential, not from DFT, and are for static structures at zero pressure. They are in meV per atom above the lowest state. A structure is given by its space group, its conventional cell in Å and degrees, and one atom of each site, with its Wyckoff position and fractional coordinates. Wave vectors and meshes refer to the primitive cell that was calculated, which isn't always the one printed. An atom's neighbours are those within 1.2 times the distance of its nearest, with each distance scaled by the two atoms' covalent radii, and any within the sum of those radii.

## The course of the search

Of the states, 24 lie within 5 meV/atom of the lowest, 103 within 10, 276 within 25, 779 within 50 and 2267 within 100. After the first search, 3 more lineages each began from starts of their own, and then all were merged. Before the merger the first search ended at +35.5 meV/atom, and the others at +15.0, +38.3 and +12.4. No start reached the lowest state directly: it came from changing or reordering another, so a lower state may well exist. Within 50 meV/atom of it, starts reached 773 states, 522 of them only once and 29 twice. By the Chao1 estimate about 4533 more in that range were missed.

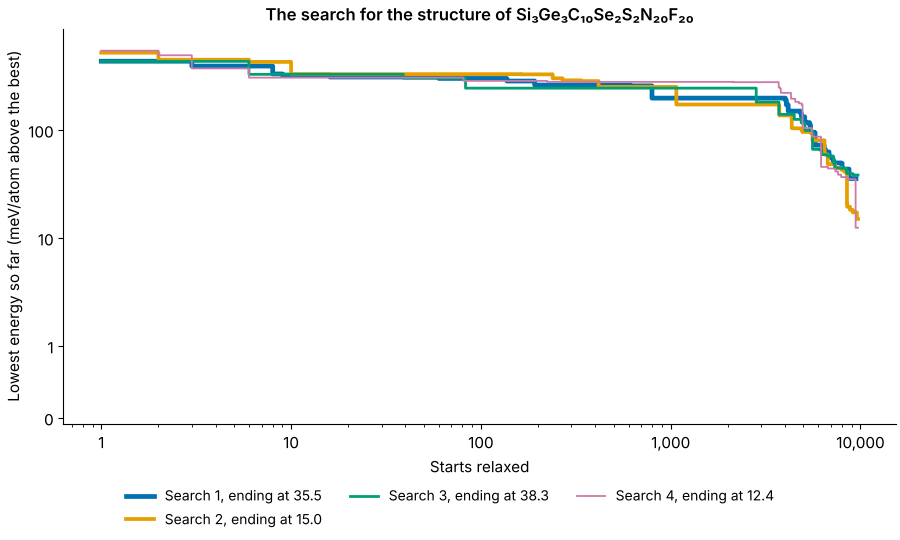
The lowest energy against the number of starts in 4 independent searches, which ended at 35.5, 15.0, 38.3 and 12.4 meV/atom above the lowest state. They were then merged, and 9,900 more starts, not shown, lowered it by 12.4 meV/atom. The energy axis is linear up to 1 meV/atom and logarithmic above.

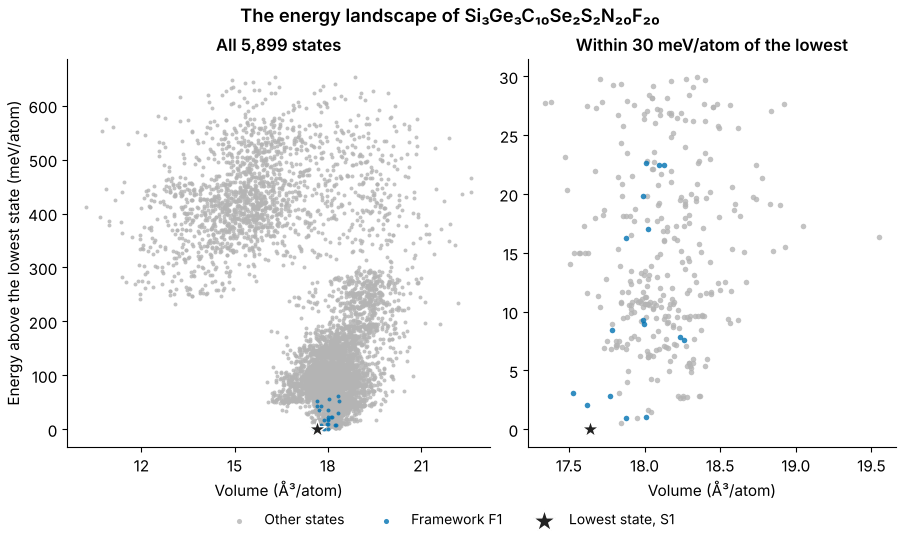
The energy and volume of the 5,899 states that the search relaxed fully, of which 325 lie within 30 meV/atom of the lowest. The lowest, S1, has space group P1 and 17.64 Å³/atom. Only the lower starts were followed to the end, so high states are under-counted. A framework's colour marks any state that loosely matches its geometry, in a cell of any size.

## The low-lying structures

S1, with 60 atoms in the cell that was calculated:
P1; a 6.496, b 7.912, c 21.588, α 81.2, β 84.3, γ 75.3
Si 0.251 0.710 0.904
Si 0.555 0.844 0.442
Si 0.572 0.797 0.068
Ge 0.834 0.530 0.793
Ge 0.265 0.365 0.179
Ge 0.163 0.890 0.625
C 0.162 0.328 0.314
C 0.087 0.364 0.254
C 0.559 0.331 0.326
C 0.865 0.378 0.255
C 0.194 0.534 0.703
C 0.010 0.633 0.727
C 0.774 0.340 0.315
C 0.265 0.347 0.727
C 0.373 0.323 0.326
C 0.749 0.529 0.155
Se 0.890 0.874 0.702
Se 0.380 0.610 0.637
S 0.144 0.236 0.781
S 0.961 0.300 0.370
N 0.178 0.632 0.478
N 0.741 0.623 0.106
N 0.594 0.883 0.287
N 0.925 0.964 0.134
N 0.588 0.307 0.517
N 0.718 0.279 0.005
N 0.026 0.595 0.478
N 0.621 0.319 0.048
N 0.886 0.285 0.628
N 0.212 0.274 0.963
N 0.525 0.206 0.501
N 0.238 0.150 0.995
N 0.104 0.902 0.309
N 0.989 0.025 0.168
N 0.904 0.420 0.613
N 0.636 0.109 0.874
N 0.644 0.807 0.248
N 0.797 0.021 0.870
N 0.107 0.762 0.322
N 0.749 0.423 0.202
F 0.069 0.694 0.955
F 0.300 0.046 0.630
F 0.419 0.732 0.031
F 0.595 0.669 0.413
F 0.072 0.961 0.551
F 0.303 0.892 0.900
F 0.325 0.564 0.157
F 0.339 0.967 0.421
F 0.887 0.469 0.869
F 0.635 0.720 0.801
F 0.490 0.202 0.186
F 0.549 0.802 0.515
F 0.451 0.559 0.918
F 0.677 0.410 0.769
F 0.438 0.921 0.114
F 0.151 0.333 0.116
F 0.175 0.695 0.839
F 0.446 0.268 0.699
F 0.700 0.904 0.019
F 0.739 0.935 0.419
Si has 4 N/F at 1.55–1.68 Å; Ge has 2 or 3 F at 1.69–1.74 Å; C has 0 to 2 N/F at 1.21–1.37 Å; C–S contacts of 1.62–1.73 Å; C–C contacts of 1.22–1.46 Å; C–Se contacts of 1.88–1.91 Å; N–N contacts of 1.10 Å; Se–C contacts of 1.88–1.91 Å.
Volume 17.64 Å³/atom. Energy 0.0 meV/atom.
By those neighbours, no two Si share an anion; no two Ge share an anion; the C polyhedra share corners with one another and form isolated groups; no two Se share an anion; no two S share an anion. All the bonds between cations and anions together form isolated groups.

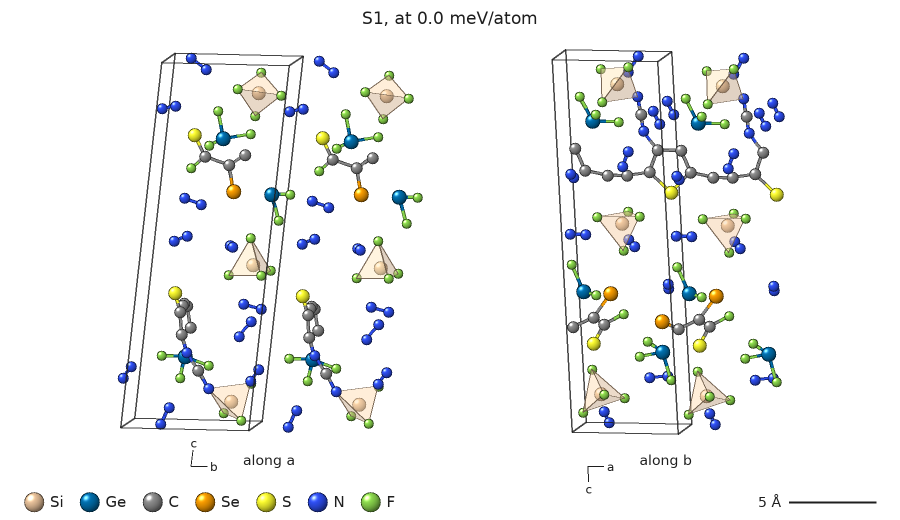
S1, at 0.0 meV/atom, seen along a (left) and along b (right), with its conventional cell outlined. Polyhedra are drawn round Si.

S2, with 60 atoms in the cell that was calculated:
P1; a 6.470, b 8.971, c 18.836, α 91.3, β 90.6, γ 101.5
Si 0.074 0.152 0.097
Si 0.549 0.351 0.578
Si 0.275 0.770 0.986
Ge 0.522 0.907 0.213
Ge 0.681 0.601 0.782
Ge 0.148 0.170 0.386
C 0.796 0.812 0.667
C 0.863 0.740 0.725
C 0.401 0.835 0.657
C 0.085 0.754 0.727
C 0.167 0.877 0.307
C 0.347 0.971 0.287
C 0.184 0.824 0.668
C 0.112 0.723 0.276
C 0.586 0.828 0.656
C 0.177 0.706 0.845
Se 0.449 0.171 0.320
Se 0.966 0.923 0.373
S 0.231 0.654 0.211
S 0.004 0.887 0.614
N 0.418 0.921 0.494
N 0.165 0.696 0.909
N 0.519 0.129 0.773
N 0.850 0.062 0.900
N 0.089 0.595 0.466
N 0.185 0.352 0.922
N 0.584 0.948 0.478
N 0.297 0.363 0.878
N 0.491 0.509 0.381
N 0.813 0.493 0.004
N 0.939 0.570 0.494
N 0.696 0.395 0.983
N 0.052 0.302 0.714
N 0.915 0.969 0.876
N 0.523 0.633 0.380
N 0.687 0.453 0.176
N 0.415 0.061 0.812
N 0.542 0.374 0.159
N 0.019 0.186 0.734
N 0.198 0.704 0.781
F 0.252 0.163 0.042
F 0.634 0.282 0.511
F 0.346 0.641 0.029
F 0.394 0.224 0.616
F 0.009 0.305 0.361
F 0.050 0.315 0.120
F 0.589 0.674 0.856
F 0.740 0.415 0.629
F 0.460 0.907 0.125
F 0.716 0.072 0.215
F 0.472 0.501 0.734
F 0.195 0.224 0.473
F 0.863 0.065 0.064
F 0.686 0.784 0.229
F 0.467 0.901 0.974
F 0.806 0.466 0.814
F 0.135 0.068 0.163
F 0.951 0.636 0.307
F 0.105 0.832 0.030
F 0.439 0.483 0.557
Si has 4 N/F at 1.55–1.68 Å; Ge has 2 or 3 F at 1.70–1.74 Å; C has 0 to 2 N/F at 1.20–1.38 Å; C–C contacts of 1.22–1.46 Å; C–S contacts of 1.62–1.73 Å; C–Se contacts of 1.88–1.91 Å; N–N contacts of 1.10 Å; Se–C contacts of 1.88–1.91 Å.
Volume 17.85 Å³/atom. Energy +0.5 meV/atom.
By those neighbours, no two Si share an anion; no two Ge share an anion; the C polyhedra share corners with one another and form isolated groups; no two Se share an anion; no two S share an anion. All the bonds between cations and anions together form isolated groups.

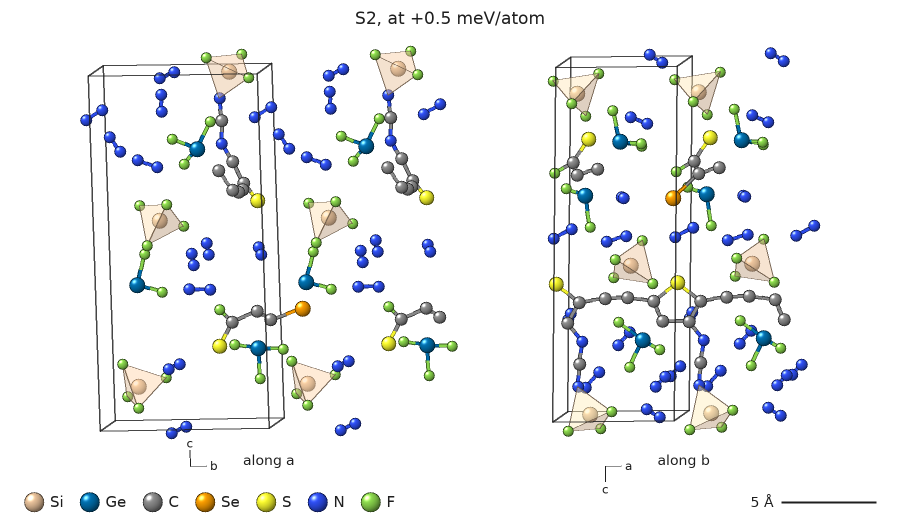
S2, at +0.5 meV/atom, seen along a (left) and along b (right), with its conventional cell outlined. Polyhedra are drawn round Si.

S3, with 60 atoms in the cell that was calculated:
P1; a 6.476, b 7.904, c 21.654, α 98.0, β 93.4, γ 101.2
Si 0.213 0.449 0.091
Si 0.539 0.682 0.557
Si 0.680 0.134 0.948
Ge 0.798 0.731 0.205
Ge 0.298 0.428 0.818
Ge 0.141 0.498 0.374
C 0.181 0.301 0.685
C 0.115 0.331 0.745
C 0.576 0.285 0.672
C 0.893 0.317 0.744
C 0.164 0.786 0.294
C 0.983 0.673 0.270
C 0.793 0.289 0.683
C 0.226 0.951 0.271
C 0.390 0.293 0.672
C 0.802 0.286 0.847
Se 0.871 0.458 0.295
Se 0.354 0.758 0.361
S 0.101 0.019 0.216
S 0.972 0.267 0.628
N 0.151 0.870 0.518
N 0.814 0.254 0.900
N 0.599 0.817 0.713
N 0.012 0.892 0.871
N 0.562 0.148 0.483
N 0.756 0.671 0.980
N 0.984 0.879 0.514
N 0.627 0.609 0.944
N 0.852 0.110 0.367
N 0.212 0.839 0.056
N 0.497 0.261 0.502
N 0.252 0.923 0.020
N 0.081 0.718 0.690
N 0.100 0.901 0.830
N 0.865 0.982 0.380
N 0.622 0.122 0.136
N 0.636 0.915 0.755
N 0.764 0.221 0.133
N 0.095 0.842 0.671
N 0.782 0.330 0.796
F 0.027 0.432 0.040
F 0.276 0.331 0.372
F 0.548 0.244 0.988
F 0.586 0.881 0.582
F 0.049 0.496 0.446
F 0.236 0.264 0.104
F 0.377 0.278 0.858
F 0.332 0.593 0.582
F 0.829 0.732 0.128
F 0.604 0.542 0.197
F 0.512 0.572 0.803
F 0.515 0.654 0.484
F 0.419 0.544 0.068
F 0.644 0.875 0.232
F 0.531 0.968 0.911
F 0.175 0.546 0.870
F 0.163 0.553 0.153
F 0.401 0.050 0.301
F 0.837 0.074 0.994
F 0.726 0.602 0.580
Si has 4 N/F at 1.55–1.68 Å; Ge has 2 or 3 F at 1.69–1.74 Å; C has 0 to 2 N/F at 1.21–1.38 Å; C–C contacts of 1.22–1.46 Å; C–S contacts of 1.62–1.73 Å; C–Se contacts of 1.88–1.91 Å; N–N contacts of 1.10 Å; Se–C contacts of 1.88–1.91 Å.
Volume 17.88 Å³/atom. Energy +1.0 meV/atom.
By those neighbours, no two Si share an anion; no two Ge share an anion; the C polyhedra share corners with one another and form isolated groups; no two Se share an anion; no two S share an anion. All the bonds between cations and anions together form isolated groups.

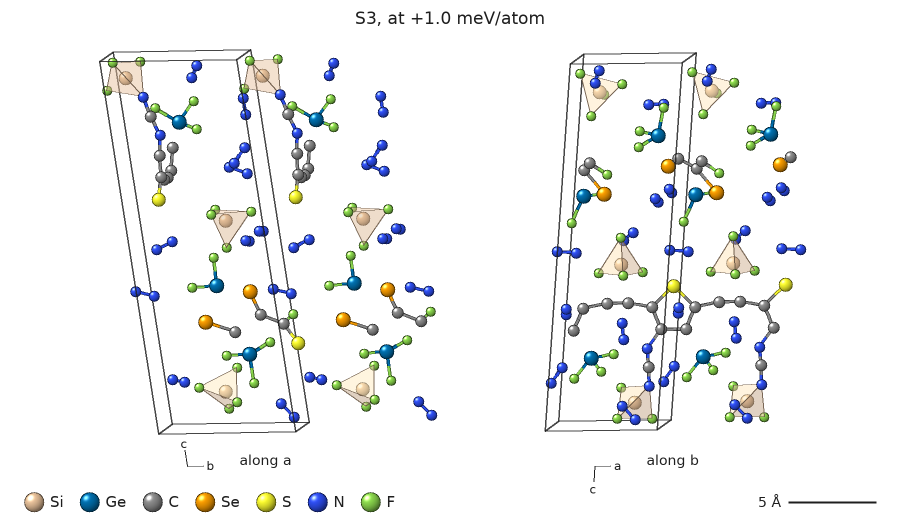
S3, at +1.0 meV/atom, seen along a (left) and along b (right), with its conventional cell outlined. Polyhedra are drawn round Si.

S4, with 60 atoms in the cell that was calculated:
P1; a 6.480, b 8.539, c 19.921, α 92.1, β 92.0, γ 101.9
Si 0.217 0.515 0.096
Si 0.552 0.599 0.572
Si 0.715 0.211 0.961
Ge 0.782 0.782 0.214
Ge 0.325 0.406 0.784
Ge 0.150 0.503 0.376
C 0.190 0.195 0.666
C 0.133 0.269 0.723
C 0.585 0.174 0.655
C 0.912 0.258 0.725
C 0.146 0.808 0.305
C 0.964 0.710 0.281
C 0.803 0.187 0.667
C 0.204 0.970 0.281
C 0.398 0.178 0.654
C 0.835 0.304 0.838
Se 0.855 0.500 0.307
Se 0.346 0.758 0.369
S 0.081 0.048 0.223
S 0.974 0.123 0.612
N 0.179 0.788 0.540
N 0.851 0.308 0.899
N 0.479 0.873 0.760
N 0.128 0.894 0.876
N 0.333 0.130 0.471
N 0.720 0.734 0.955
N 0.010 0.778 0.528
N 0.654 0.651 0.913
N 0.839 0.142 0.383
N 0.211 0.876 0.050
N 0.452 0.238 0.486
N 0.246 0.006 0.044
N 0.026 0.657 0.703
N 0.091 0.002 0.855
N 0.831 0.024 0.404
N 0.607 0.199 0.155
N 0.621 0.926 0.791
N 0.745 0.295 0.149
N 0.978 0.772 0.711
N 0.810 0.312 0.778
F 0.039 0.493 0.040
F 0.088 0.453 0.457
F 0.590 0.322 0.998
F 0.608 0.767 0.608
F 0.286 0.357 0.356
F 0.236 0.349 0.121
F 0.424 0.312 0.848
F 0.336 0.506 0.595
F 0.824 0.797 0.131
F 0.586 0.608 0.208
F 0.527 0.519 0.744
F 0.537 0.618 0.494
F 0.428 0.599 0.067
F 0.626 0.910 0.240
F 0.556 0.058 0.933
F 0.212 0.542 0.825
F 0.158 0.617 0.156
F 0.374 0.057 0.313
F 0.870 0.156 0.012
F 0.726 0.504 0.588
Si has 4 N/F at 1.55–1.68 Å; Ge has 2 or 3 F at 1.70–1.74 Å; C has 0 to 2 N/F at 1.21–1.38 Å; C–C contacts of 1.22–1.46 Å; C–S contacts of 1.62–1.73 Å; C–Se contacts of 1.88–1.91 Å; N–N contacts of 1.10 Å; Se–C contacts of 1.88–1.91 Å.
Volume 17.95 Å³/atom. Energy +1.0 meV/atom.
By those neighbours, no two Si share an anion; no two Ge share an anion; the C polyhedra share corners with one another and form isolated groups; no two Se share an anion; no two S share an anion. All the bonds between cations and anions together form isolated groups.

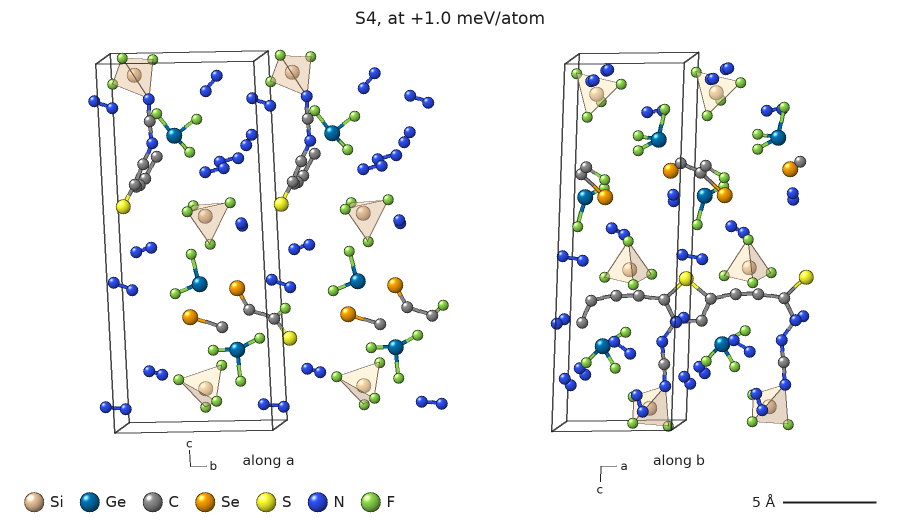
S4, at +1.0 meV/atom, seen along a (left) and along b (right), with its conventional cell outlined. Polyhedra are drawn round Si.

S5, with 60 atoms in the cell that was calculated:
P1; a 6.479, b 8.492, c 20.125, α 92.0, β 91.8, γ 102.3
Si 0.212 0.510 0.097
Si 0.530 0.612 0.575
Si 0.703 0.213 0.961
Ge 0.776 0.772 0.214
Ge 0.314 0.415 0.787
Ge 0.133 0.495 0.379
C 0.179 0.205 0.669
C 0.121 0.278 0.726
C 0.574 0.183 0.659
C 0.900 0.266 0.728
C 0.138 0.799 0.305
C 0.956 0.700 0.281
C 0.792 0.196 0.670
C 0.198 0.963 0.281
C 0.387 0.188 0.658
C 0.822 0.311 0.840
Se 0.845 0.489 0.307
Se 0.334 0.751 0.370
S 0.076 0.041 0.223
S 0.964 0.134 0.616
N 0.160 0.800 0.540
N 0.838 0.315 0.900
N 0.465 0.881 0.761
N 0.112 0.899 0.877
N 0.403 0.133 0.472
N 0.706 0.739 0.958
N 0.991 0.788 0.527
N 0.639 0.658 0.915
N 0.834 0.128 0.383
N 0.203 0.872 0.051
N 0.431 0.254 0.496
N 0.231 0.002 0.042
N 0.009 0.665 0.706
N 0.076 0.008 0.856
N 0.841 0.010 0.402
N 0.600 0.185 0.153
N 0.607 0.931 0.793
N 0.739 0.284 0.149
N 0.963 0.782 0.712
N 0.798 0.319 0.780
F 0.033 0.489 0.042
F 0.062 0.450 0.458
F 0.581 0.323 0.000
F 0.591 0.783 0.609
F 0.269 0.347 0.362
F 0.230 0.342 0.121
F 0.411 0.320 0.850
F 0.314 0.522 0.600
F 0.819 0.789 0.132
F 0.579 0.597 0.208
F 0.518 0.529 0.748
F 0.514 0.627 0.498
F 0.423 0.597 0.069
F 0.620 0.900 0.241
F 0.540 0.061 0.933
F 0.200 0.552 0.827
F 0.152 0.610 0.157
F 0.368 0.050 0.313
F 0.858 0.155 0.010
F 0.704 0.517 0.592
Si has 4 N/F at 1.55–1.68 Å; Ge has 2 or 3 F at 1.70–1.74 Å; C has 0 to 2 N/F at 1.21–1.38 Å; C–C contacts of 1.22–1.46 Å; C–S contacts of 1.62–1.73 Å; C–Se contacts of 1.88–1.91 Å; N–N contacts of 1.10 Å; Se–C contacts of 1.88–1.91 Å.
Volume 18.01 Å³/atom. Energy +1.0 meV/atom.
By those neighbours, no two Si share an anion; no two Ge share an anion; the C polyhedra share corners with one another and form isolated groups; no two Se share an anion; no two S share an anion. All the bonds between cations and anions together form isolated groups.

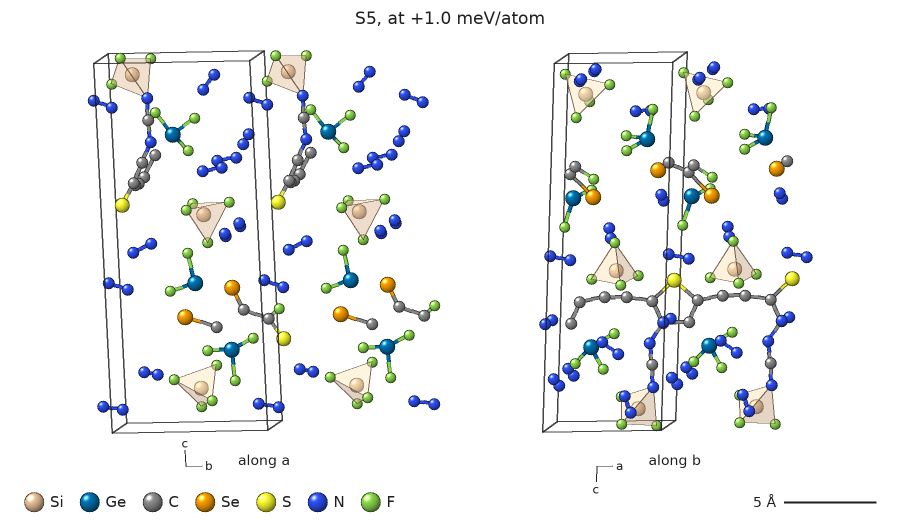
S5, at +1.0 meV/atom, seen along a (left) and along b (right), with its conventional cell outlined. Polyhedra are drawn round Si.

S6, with 60 atoms in the cell that was calculated:
P1; a 6.478, b 8.413, c 20.265, α 87.6, β 89.6, γ 78.8
Si 0.175 0.530 0.904
Si 0.570 0.302 0.423
Si 0.698 0.797 0.039
Ge 0.723 0.295 0.788
Ge 0.337 0.554 0.210
Ge 0.056 0.602 0.621
C 0.226 0.735 0.329
C 0.158 0.676 0.271
C 0.623 0.753 0.340
C 0.937 0.689 0.270
C 0.070 0.285 0.697
C 0.893 0.379 0.721
C 0.839 0.744 0.328
C 0.133 0.117 0.722
C 0.436 0.748 0.340
C 0.839 0.672 0.158
Se 0.780 0.594 0.693
Se 0.256 0.345 0.631
S 0.020 0.029 0.781
S 0.020 0.792 0.382
N 0.185 0.124 0.467
N 0.845 0.683 0.099
N 0.485 0.078 0.238
N 0.115 0.091 0.120
N 0.506 0.790 0.513
N 0.704 0.272 0.039
N 0.037 0.106 0.490
N 0.642 0.340 0.082
N 0.744 0.956 0.624
N 0.181 0.152 0.946
N 0.479 0.665 0.510
N 0.219 0.023 0.960
N 0.040 0.287 0.292
N 0.090 0.980 0.146
N 0.738 0.088 0.620
N 0.562 0.860 0.849
N 0.626 0.038 0.208
N 0.701 0.761 0.852
N 0.989 0.170 0.289
N 0.825 0.649 0.218
F 0.004 0.533 0.958
F 0.979 0.656 0.541
F 0.566 0.693 0.002
F 0.626 0.133 0.393
F 0.194 0.751 0.635
F 0.191 0.706 0.882
F 0.427 0.665 0.148
F 0.359 0.397 0.395
F 0.777 0.266 0.870
F 0.529 0.470 0.793
F 0.544 0.430 0.248
F 0.551 0.282 0.500
F 0.390 0.438 0.932
F 0.562 0.170 0.764
F 0.545 0.944 0.068
F 0.214 0.426 0.170
F 0.110 0.444 0.843
F 0.296 0.035 0.691
F 0.843 0.866 0.989
F 0.749 0.397 0.408
Si has 4 N/F at 1.55–1.68 Å; Ge has 2 or 3 F at 1.70–1.74 Å; C has 0 to 2 N/F at 1.21–1.38 Å; C–C contacts of 1.22–1.46 Å; C–S contacts of 1.62–1.73 Å; C–Se contacts of 1.88–1.91 Å; N–N contacts of 1.10 Å; Se–C contacts of 1.88–1.91 Å.
Volume 18.05 Å³/atom. Energy +1.5 meV/atom.
By those neighbours, no two Si share an anion; no two Ge share an anion; the C polyhedra share corners with one another and form isolated groups; no two Se share an anion; no two S share an anion. All the bonds between cations and anions together form isolated groups.

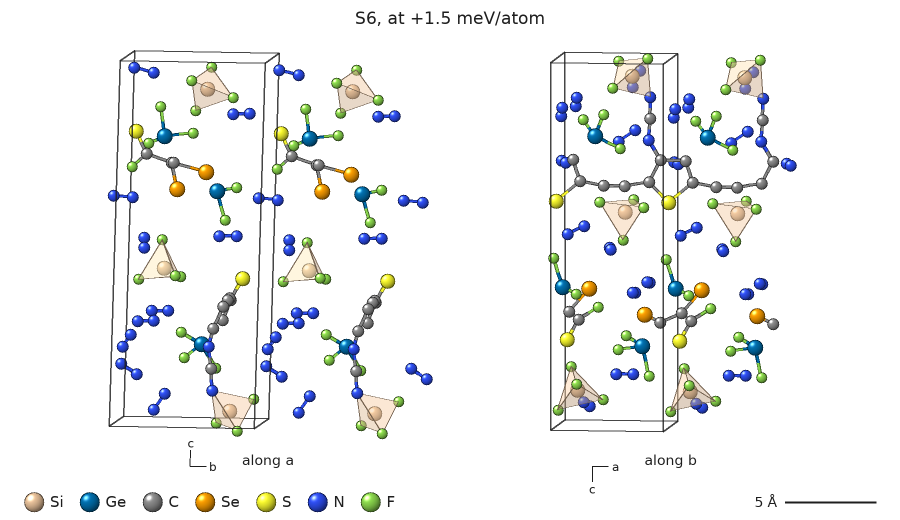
S6, at +1.5 meV/atom, seen along a (left) and along b (right), with its conventional cell outlined. Polyhedra are drawn round Si.

S7, with 60 atoms in the cell that was calculated:
P1; a 6.479, b 8.282, c 20.568, α 91.6, β 90.5, γ 101.4
Si 0.179 0.464 0.098
Si 0.559 0.694 0.575
Si 0.699 0.188 0.959
Ge 0.732 0.715 0.214
Ge 0.336 0.446 0.800
Ge 0.068 0.441 0.383
C 0.224 0.274 0.675
C 0.156 0.327 0.734
C 0.621 0.257 0.664
C 0.935 0.314 0.735
C 0.084 0.745 0.304
C 0.907 0.643 0.281
C 0.838 0.265 0.675
C 0.146 0.911 0.279
C 0.435 0.262 0.663
C 0.838 0.321 0.846
Se 0.796 0.429 0.308
Se 0.272 0.698 0.369
S 0.028 0.990 0.222
S 0.019 0.222 0.620
N 0.177 0.869 0.536
N 0.844 0.305 0.904
N 0.490 0.925 0.756
N 0.088 0.909 0.884
N 0.472 0.312 0.502
N 0.712 0.718 0.974
N 0.017 0.873 0.519
N 0.647 0.652 0.929
N 0.773 0.068 0.378
N 0.192 0.844 0.060
N 0.501 0.191 0.487
N 0.229 0.964 0.037
N 0.039 0.709 0.715
N 0.098 0.004 0.847
N 0.765 0.938 0.389
N 0.568 0.138 0.150
N 0.633 0.964 0.785
N 0.708 0.237 0.147
N 0.991 0.823 0.701
N 0.823 0.349 0.789
F 0.006 0.459 0.045
F 0.985 0.407 0.461
F 0.566 0.292 0.000
F 0.620 0.876 0.601
F 0.206 0.286 0.373
F 0.192 0.286 0.116
F 0.421 0.329 0.856
F 0.351 0.609 0.607
F 0.783 0.732 0.134
F 0.541 0.535 0.209
F 0.547 0.572 0.767
F 0.529 0.692 0.500
F 0.393 0.555 0.073
F 0.571 0.845 0.239
F 0.547 0.038 0.927
F 0.214 0.575 0.843
F 0.117 0.555 0.160
F 0.313 0.000 0.309
F 0.847 0.120 0.007
F 0.739 0.602 0.592
Si has 4 N/F at 1.55–1.68 Å; Ge has 2 or 3 F at 1.70–1.74 Å; C has 0 to 2 N/F at 1.21–1.38 Å; C–S contacts of 1.62–1.73 Å; C–C contacts of 1.22–1.46 Å; C–Se contacts of 1.88–1.91 Å; N–N contacts of 1.10 Å; Se–C contacts of 1.88–1.91 Å.
Volume 18.02 Å³/atom. Energy +1.6 meV/atom.
By those neighbours, no two Si share an anion; no two Ge share an anion; the C polyhedra share corners with one another and form isolated groups; no two Se share an anion; no two S share an anion. All the bonds between cations and anions together form isolated groups.

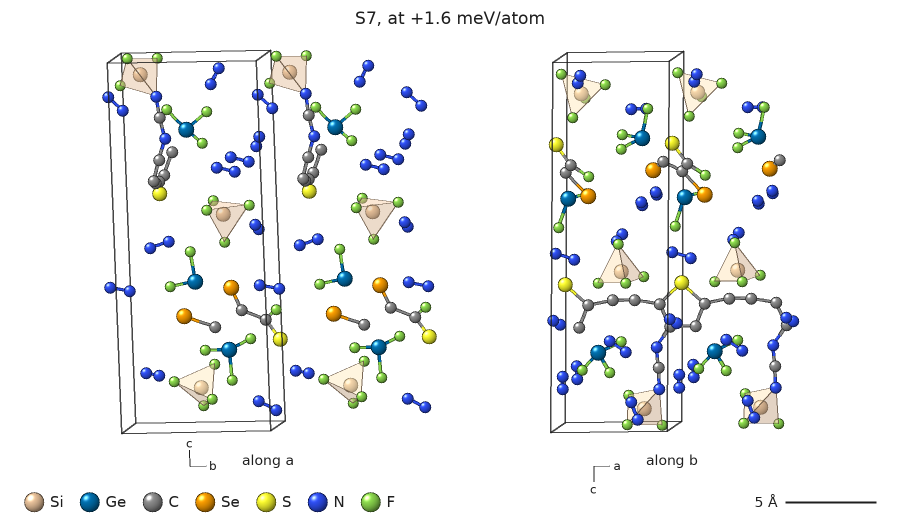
S7, at +1.6 meV/atom, seen along a (left) and along b (right), with its conventional cell outlined. Polyhedra are drawn round Si.

S8, with 60 atoms in the cell that was calculated:
P1; a 6.607, b 7.892, c 21.393, α 80.3, β 83.9, γ 74.5
Si 0.250 0.715 0.903
Si 0.562 0.835 0.445
Si 0.569 0.790 0.066
Ge 0.827 0.546 0.792
Ge 0.267 0.357 0.179
Ge 0.158 0.908 0.627
C 0.169 0.316 0.313
C 0.089 0.351 0.254
C 0.560 0.319 0.323
C 0.871 0.363 0.254
C 0.184 0.557 0.702
C 0.999 0.654 0.726
C 0.772 0.325 0.314
C 0.259 0.368 0.726
C 0.378 0.312 0.324
C 0.755 0.515 0.153
Se 0.880 0.897 0.701
Se 0.961 0.283 0.377
S 0.143 0.253 0.781
S 0.353 0.635 0.641
N 0.184 0.635 0.483
N 0.741 0.613 0.103
N 0.607 0.860 0.289
N 0.928 0.953 0.130
N 0.563 0.298 0.529
N 0.724 0.272 0.002
N 0.037 0.595 0.482
N 0.624 0.312 0.045
N 0.877 0.309 0.629
N 0.216 0.276 0.959
N 0.520 0.204 0.503
N 0.236 0.154 0.994
N 0.118 0.890 0.306
N 0.992 0.015 0.163
N 0.872 0.451 0.617
N 0.633 0.110 0.870
N 0.656 0.790 0.248
N 0.796 0.028 0.869
N 0.113 0.752 0.323
N 0.762 0.405 0.200
F 0.073 0.695 0.955
F 0.299 0.057 0.633
F 0.414 0.729 0.031
F 0.604 0.654 0.420
F 0.085 0.978 0.551
F 0.297 0.899 0.900
F 0.331 0.555 0.159
F 0.350 0.958 0.422
F 0.881 0.485 0.870
F 0.626 0.736 0.800
F 0.492 0.191 0.185
F 0.554 0.801 0.519
F 0.451 0.562 0.917
F 0.679 0.424 0.769
F 0.441 0.913 0.114
F 0.160 0.333 0.113
F 0.175 0.704 0.837
F 0.440 0.291 0.697
F 0.690 0.900 0.016
F 0.745 0.923 0.420
Si has 4 N/F at 1.55–1.68 Å; Ge has 2 or 3 F at 1.69–1.74 Å; C has 0 to 2 N/F at 1.21–1.38 Å; C–Se contacts of 1.87–1.88 Å; C–C contacts of 1.22–1.46 Å; C–S contacts of 1.62–1.76 Å; N–N contacts of 1.10 Å; Se–C contacts of 1.87–1.88 Å.
Volume 17.62 Å³/atom. Energy +2.1 meV/atom.
By those neighbours, no two Si share an anion; no two Ge share an anion; the C polyhedra share corners with one another and form isolated groups; no two Se share an anion; no two S share an anion. All the bonds between cations and anions together form isolated groups.

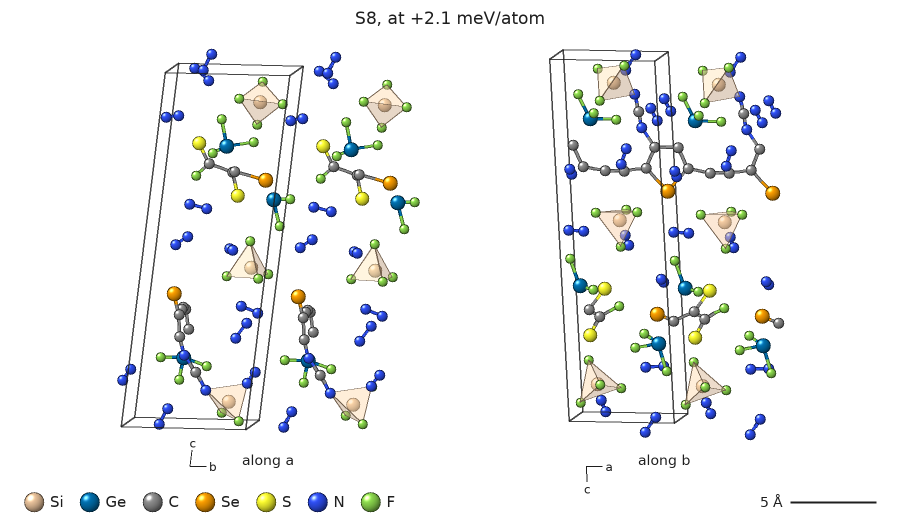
S8, at +2.1 meV/atom, seen along a (left) and along b (right), with its conventional cell outlined. Polyhedra are drawn round Si.

S9, with 60 atoms in the cell that was calculated:
P1; a 6.471, b 8.687, c 19.762, α 88.2, β 86.2, γ 80.8
Si 0.181 0.547 0.909
Si 0.568 0.324 0.428
Si 0.715 0.831 0.039
Ge 0.741 0.301 0.804
Ge 0.320 0.568 0.202
Ge 0.063 0.504 0.595
C 0.203 0.708 0.334
C 0.139 0.667 0.273
C 0.599 0.724 0.347
C 0.918 0.680 0.272
C 0.099 0.261 0.707
C 0.918 0.355 0.726
C 0.817 0.719 0.335
C 0.154 0.112 0.743
C 0.412 0.718 0.347
C 0.833 0.692 0.157
Se 0.803 0.541 0.681
Se 0.294 0.297 0.634
S 0.026 0.048 0.808
S 0.993 0.752 0.392
N 0.162 0.130 0.474
N 0.848 0.716 0.096
N 0.627 0.099 0.281
N 0.131 0.095 0.117
N 0.526 0.827 0.514
N 0.738 0.289 0.043
N 0.062 0.047 0.495
N 0.653 0.384 0.074
N 0.797 0.952 0.656
N 0.243 0.147 0.947
N 0.644 0.758 0.545
N 0.392 0.066 0.943
N 0.098 0.267 0.284
N 0.081 0.004 0.152
N 0.783 0.069 0.632
N 0.603 0.822 0.823
N 0.612 0.043 0.233
N 0.741 0.752 0.845
N 0.097 0.149 0.305
N 0.810 0.658 0.217
F 0.990 0.559 0.962
F 0.973 0.468 0.518
F 0.572 0.740 0.000
F 0.622 0.148 0.446
F 0.172 0.668 0.574
F 0.223 0.713 0.888
F 0.416 0.696 0.146
F 0.388 0.355 0.379
F 0.787 0.305 0.887
F 0.558 0.471 0.802
F 0.521 0.440 0.231
F 0.495 0.413 0.495
F 0.375 0.454 0.941
F 0.571 0.174 0.789
F 0.576 0.975 0.073
F 0.194 0.460 0.153
F 0.129 0.462 0.845
F 0.324 0.025 0.716
F 0.874 0.893 0.986
F 0.767 0.383 0.396
Si has 4 N/F at 1.55–1.68 Å; Ge has 2 or 3 F at 1.69–1.74 Å; C has 0 to 2 N/F at 1.21–1.38 Å; C–S contacts of 1.62–1.73 Å; C–C contacts of 1.22–1.46 Å; C–Se contacts of 1.88–1.91 Å; N–N contacts of 1.10 Å; Se–C contacts of 1.88–1.91 Å.
Volume 18.23 Å³/atom. Energy +2.7 meV/atom.
By those neighbours, no two Si share an anion; no two Ge share an anion; the C polyhedra share corners with one another and form isolated groups; no two Se share an anion; no two S share an anion. All the bonds between cations and anions together form isolated groups.

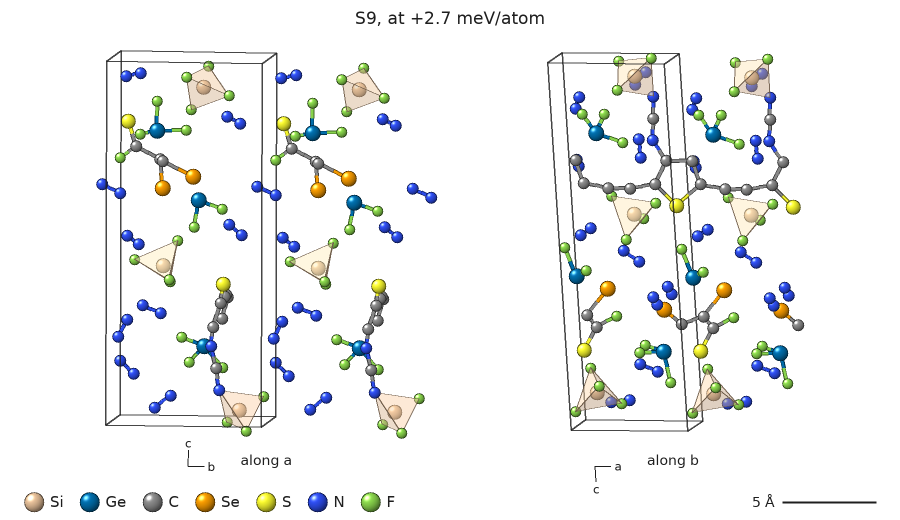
S9, at +2.7 meV/atom, seen along a (left) and along b (right), with its conventional cell outlined. Polyhedra are drawn round Si.

S10, with 60 atoms in the cell that was calculated:
P1; a 6.472, b 8.733, c 19.652, α 87.2, β 86.4, γ 81.5
Si 0.176 0.544 0.907
Si 0.559 0.325 0.427
Si 0.720 0.832 0.034
Ge 0.729 0.300 0.803
Ge 0.323 0.569 0.199
Ge 0.050 0.505 0.591
C 0.211 0.705 0.332
C 0.145 0.666 0.270
C 0.607 0.721 0.344
C 0.925 0.679 0.269
C 0.085 0.262 0.706
C 0.906 0.356 0.724
C 0.824 0.716 0.332
C 0.138 0.114 0.743
C 0.420 0.715 0.344
C 0.838 0.693 0.153
Se 0.794 0.541 0.679
Se 0.280 0.299 0.632
S 0.010 0.050 0.809
S 0.002 0.748 0.390
N 0.147 0.129 0.474
N 0.852 0.716 0.092
N 0.617 0.098 0.279
N 0.148 0.095 0.119
N 0.516 0.827 0.510
N 0.751 0.291 0.045
N 0.048 0.043 0.495
N 0.657 0.384 0.073
N 0.777 0.954 0.655
N 0.241 0.145 0.946
N 0.637 0.759 0.540
N 0.389 0.067 0.939
N 0.089 0.270 0.281
N 0.087 0.001 0.149
N 0.765 0.071 0.632
N 0.600 0.818 0.820
N 0.611 0.044 0.230
N 0.736 0.746 0.841
N 0.087 0.151 0.302
N 0.815 0.658 0.214
F 0.986 0.559 0.960
F 0.956 0.467 0.515
F 0.573 0.742 0.996
F 0.609 0.150 0.448
F 0.161 0.667 0.569
F 0.220 0.708 0.882
F 0.421 0.697 0.142
F 0.380 0.353 0.377
F 0.775 0.303 0.887
F 0.549 0.469 0.800
F 0.523 0.441 0.229
F 0.487 0.416 0.492
F 0.369 0.454 0.941
F 0.558 0.175 0.788
F 0.586 0.974 0.068
F 0.195 0.463 0.151
F 0.122 0.456 0.845
F 0.305 0.027 0.716
F 0.878 0.893 0.980
F 0.760 0.380 0.393
Si has 4 N/F at 1.55–1.68 Å; Ge has 2 or 3 F at 1.69–1.74 Å; C has 0 to 2 N/F at 1.21–1.38 Å; C–C contacts of 1.22–1.46 Å; C–S contacts of 1.62–1.73 Å; C–Se contacts of 1.88–1.91 Å; N–N contacts of 1.10 Å; Se–C contacts of 1.88–1.91 Å.
Volume 18.26 Å³/atom. Energy +2.7 meV/atom.
By those neighbours, no two Si share an anion; no two Ge share an anion; the C polyhedra share corners with one another and form isolated groups; no two Se share an anion; no two S share an anion. All the bonds between cations and anions together form isolated groups.

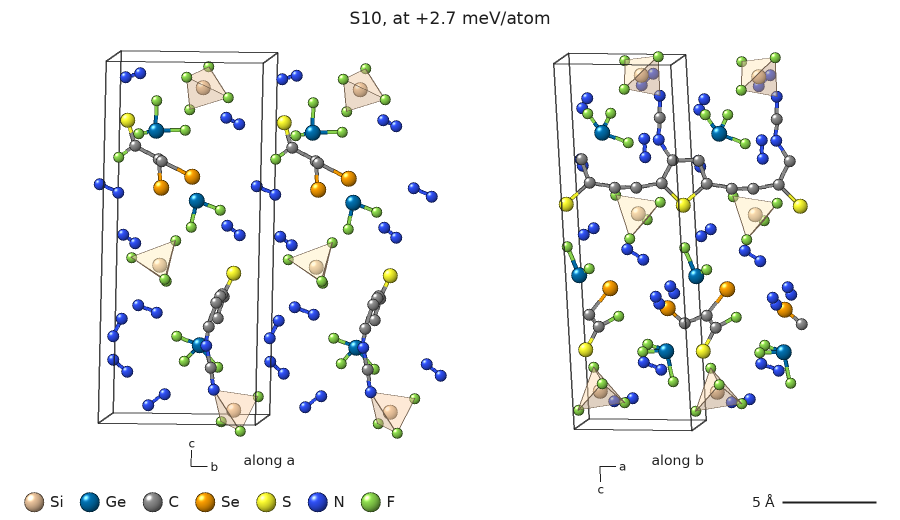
S10, at +2.7 meV/atom, seen along a (left) and along b (right), with its conventional cell outlined. Polyhedra are drawn round Si.

S11, with 60 atoms in the cell that was calculated:
P1; a 6.478, b 8.759, c 19.644, α 87.3, β 87.7, γ 80.3
Si 0.181 0.534 0.907
Si 0.537 0.323 0.419
Si 0.725 0.815 0.036
Ge 0.729 0.293 0.802
Ge 0.341 0.572 0.208
Ge 0.066 0.499 0.597
C 0.225 0.739 0.332
C 0.160 0.684 0.273
C 0.621 0.756 0.344
C 0.940 0.696 0.272
C 0.085 0.247 0.708
C 0.906 0.344 0.725
C 0.838 0.747 0.333
C 0.138 0.099 0.746
C 0.434 0.751 0.345
C 0.852 0.686 0.157
Se 0.797 0.532 0.679
Se 0.281 0.277 0.635
S 0.009 0.038 0.811
S 0.016 0.793 0.388
N 0.144 0.150 0.466
N 0.863 0.701 0.095
N 0.499 0.096 0.243
N 0.145 0.098 0.118
N 0.490 0.842 0.513
N 0.727 0.282 0.046
N 0.989 0.125 0.483
N 0.663 0.369 0.083
N 0.790 0.937 0.655
N 0.248 0.141 0.947
N 0.620 0.768 0.539
N 0.393 0.057 0.940
N 0.033 0.300 0.284
N 0.107 0.992 0.143
N 0.778 0.055 0.632
N 0.598 0.811 0.824
N 0.640 0.037 0.216
N 0.738 0.733 0.842
N 0.995 0.182 0.292
N 0.832 0.660 0.218
F 0.996 0.546 0.960
F 0.986 0.485 0.516
F 0.581 0.723 0.998
F 0.591 0.149 0.402
F 0.191 0.656 0.585
F 0.216 0.699 0.883
F 0.438 0.687 0.147
F 0.335 0.401 0.383
F 0.778 0.299 0.886
F 0.546 0.463 0.797
F 0.541 0.449 0.244
F 0.499 0.338 0.498
F 0.381 0.445 0.941
F 0.558 0.169 0.788
F 0.585 0.957 0.069
F 0.218 0.455 0.163
F 0.127 0.445 0.845
F 0.305 0.009 0.720
F 0.878 0.877 0.983
F 0.723 0.406 0.397
Si has 4 N/F at 1.55–1.68 Å; Ge has 2 or 3 F at 1.69–1.74 Å; C has 0 to 2 N/F at 1.21–1.38 Å; C–C contacts of 1.22–1.46 Å; C–S contacts of 1.62–1.73 Å; C–Se contacts of 1.88–1.91 Å; N–N contacts of 1.10 Å; Se–C contacts of 1.88–1.91 Å.
Volume 18.28 Å³/atom. Energy +2.8 meV/atom.
By those neighbours, no two Si share an anion; no two Ge share an anion; the C polyhedra share corners with one another and form isolated groups; no two Se share an anion; no two S share an anion. All the bonds between cations and anions together form isolated groups.

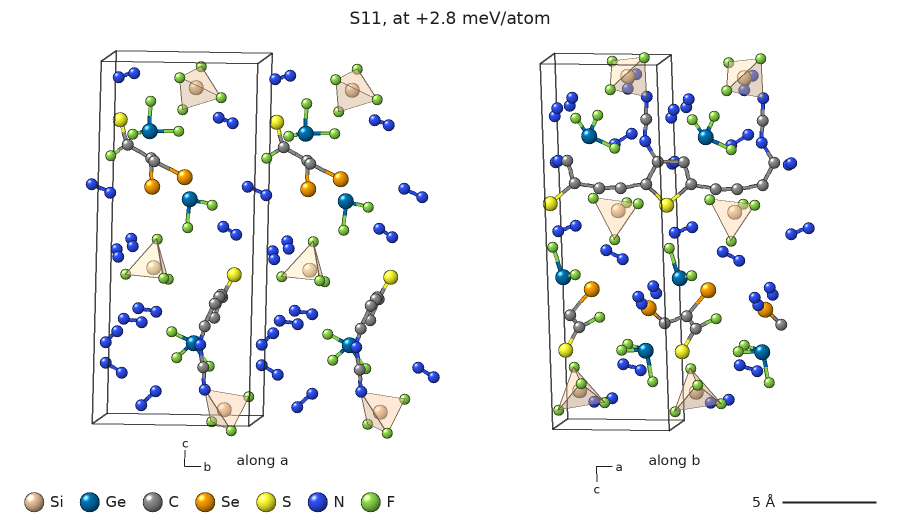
S11, at +2.8 meV/atom, seen along a (left) and along b (right), with its conventional cell outlined. Polyhedra are drawn round Si.

S12, with 60 atoms in the cell that was calculated:
P1; a 6.479, b 8.834, c 19.524, α 86.7, β 87.5, γ 81.1
Si 0.175 0.554 0.904
Si 0.537 0.324 0.418
Si 0.725 0.832 0.034
Ge 0.719 0.315 0.802
Ge 0.337 0.580 0.205
Ge 0.065 0.501 0.592
C 0.225 0.738 0.332
C 0.159 0.686 0.272
C 0.622 0.754 0.344
C 0.939 0.698 0.271
C 0.076 0.262 0.709
C 0.900 0.360 0.724
C 0.839 0.746 0.332
C 0.124 0.119 0.750
C 0.435 0.749 0.344
C 0.850 0.696 0.155
Se 0.797 0.543 0.674
Se 0.274 0.285 0.635
S 0.992 0.064 0.817
S 0.017 0.789 0.388
N 0.140 0.148 0.467
N 0.861 0.715 0.093
N 0.503 0.100 0.243
N 0.148 0.106 0.117
N 0.506 0.854 0.513
N 0.733 0.295 0.046
N 0.990 0.114 0.485
N 0.663 0.385 0.080
N 0.769 0.952 0.660
N 0.256 0.164 0.947
N 0.638 0.778 0.536
N 0.401 0.083 0.941
N 0.037 0.304 0.282
N 0.109 0.999 0.142
N 0.766 0.067 0.636
N 0.599 0.829 0.825
N 0.644 0.039 0.217
N 0.737 0.744 0.838
N 0.001 0.187 0.292
N 0.830 0.665 0.216
F 0.988 0.569 0.957
F 0.983 0.480 0.511
F 0.577 0.746 0.996
F 0.589 0.152 0.402
F 0.195 0.655 0.576
F 0.209 0.717 0.876
F 0.437 0.698 0.145
F 0.336 0.400 0.381
F 0.763 0.327 0.887
F 0.539 0.483 0.794
F 0.535 0.456 0.241
F 0.499 0.340 0.497
F 0.374 0.473 0.941
F 0.546 0.191 0.790
F 0.591 0.971 0.069
F 0.213 0.468 0.158
F 0.124 0.459 0.844
F 0.288 0.027 0.726
F 0.879 0.896 0.981
F 0.724 0.407 0.394
Si has 4 N/F at 1.55–1.68 Å; Ge has 2 or 3 F at 1.69–1.74 Å; C has 0 to 2 N/F at 1.21–1.38 Å; C–C contacts of 1.22–1.46 Å; C–S contacts of 1.62–1.73 Å; C–Se contacts of 1.88–1.91 Å; N–N contacts of 1.10 Å; Se–C contacts of 1.88–1.91 Å.
Volume 18.36 Å³/atom. Energy +2.8 meV/atom.
By those neighbours, no two Si share an anion; no two Ge share an anion; the C polyhedra share corners with one another and form isolated groups; no two Se share an anion; no two S share an anion. All the bonds between cations and anions together form isolated groups.

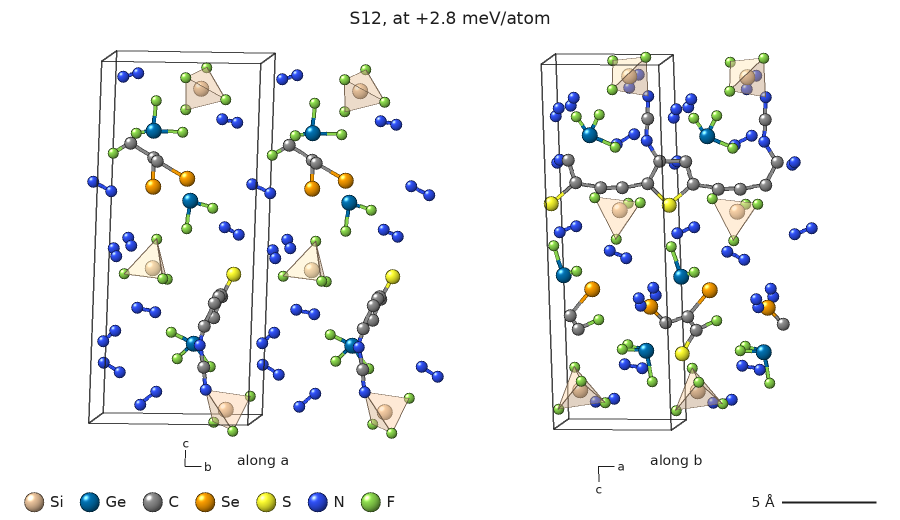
S12, at +2.8 meV/atom, seen along a (left) and along b (right), with its conventional cell outlined. Polyhedra are drawn round Si.

S13, with 60 atoms in the cell that was calculated:
P1; a 6.477, b 8.853, c 19.462, α 86.3, β 87.8, γ 81.9
Si 0.167 0.560 0.902
Si 0.536 0.310 0.419
Si 0.729 0.838 0.034
Ge 0.707 0.319 0.802
Ge 0.341 0.574 0.202
Ge 0.059 0.494 0.589
C 0.236 0.721 0.331
C 0.168 0.675 0.271
C 0.634 0.737 0.344
C 0.947 0.687 0.270
C 0.065 0.262 0.710
C 0.891 0.362 0.724
C 0.850 0.730 0.332
C 0.109 0.122 0.754
C 0.447 0.732 0.344
C 0.855 0.693 0.153
Se 0.793 0.541 0.671
Se 0.265 0.282 0.637
S 0.977 0.072 0.822
S 0.031 0.768 0.389
N 0.136 0.133 0.470
N 0.864 0.717 0.091
N 0.512 0.093 0.248
N 0.160 0.101 0.119
N 0.511 0.844 0.511
N 0.751 0.298 0.046
N 0.996 0.086 0.489
N 0.667 0.388 0.077
N 0.756 0.952 0.663
N 0.258 0.172 0.950
N 0.648 0.773 0.533
N 0.404 0.094 0.943
N 0.038 0.296 0.278
N 0.114 0.997 0.144
N 0.751 0.066 0.637
N 0.597 0.831 0.826
N 0.645 0.030 0.221
N 0.730 0.741 0.834
N 0.006 0.180 0.294
N 0.836 0.659 0.214
F 0.980 0.577 0.955
F 0.974 0.467 0.510
F 0.576 0.756 0.995
F 0.726 0.389 0.394
F 0.193 0.646 0.570
F 0.199 0.719 0.869
F 0.441 0.697 0.143
F 0.587 0.136 0.409
F 0.747 0.337 0.887
F 0.529 0.485 0.791
F 0.539 0.449 0.236
F 0.492 0.337 0.497
F 0.366 0.487 0.940
F 0.534 0.193 0.790
F 0.601 0.975 0.070
F 0.213 0.467 0.154
F 0.119 0.456 0.845
F 0.271 0.028 0.731
F 0.883 0.903 0.980
F 0.340 0.379 0.378
Si has 4 N/F at 1.55–1.68 Å; Ge has 2 or 3 F at 1.69–1.74 Å; C has 0 to 2 N/F at 1.21–1.38 Å; C–C contacts of 1.22–1.46 Å; C–S contacts of 1.62–1.73 Å; C–Se contacts of 1.88–1.91 Å; N–N contacts of 1.10 Å; Se–C contacts of 1.88–1.91 Å.
Volume 18.37 Å³/atom. Energy +2.8 meV/atom.
By those neighbours, no two Si share an anion; no two Ge share an anion; the C polyhedra share corners with one another and form isolated groups; no two Se share an anion; no two S share an anion. All the bonds between cations and anions together form isolated groups.

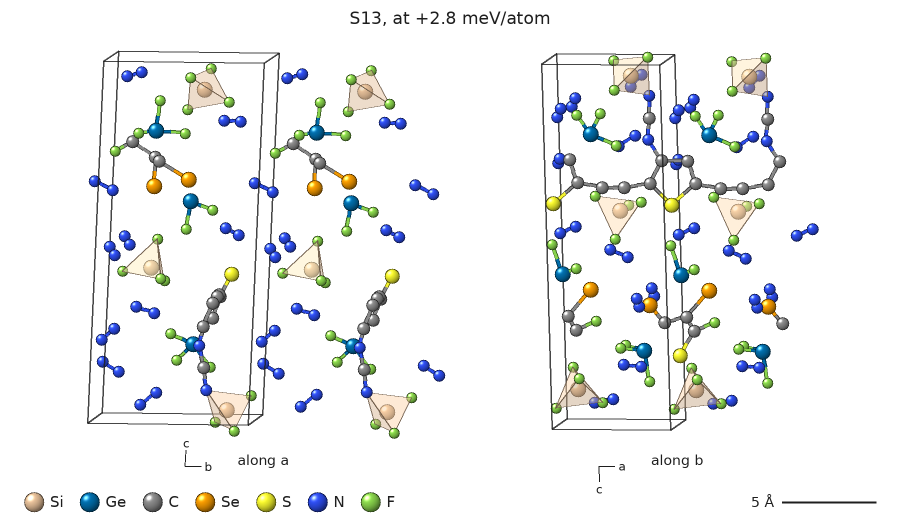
S13, at +2.8 meV/atom, seen along a (left) and along b (right), with its conventional cell outlined. Polyhedra are drawn round Si.

S14, with 60 atoms in the cell that was calculated:
P1; a 6.476, b 8.745, c 19.648, α 87.0, β 87.6, γ 80.6
Si 0.180 0.532 0.908
Si 0.536 0.320 0.420
Si 0.727 0.823 0.034
Ge 0.726 0.291 0.803
Ge 0.345 0.577 0.205
Ge 0.050 0.500 0.596
C 0.233 0.730 0.333
C 0.167 0.683 0.272
C 0.629 0.746 0.345
C 0.946 0.695 0.271
C 0.079 0.250 0.708
C 0.900 0.346 0.725
C 0.846 0.739 0.333
C 0.134 0.101 0.745
C 0.443 0.741 0.345
C 0.856 0.694 0.155
Se 0.788 0.533 0.680
Se 0.273 0.284 0.635
S 0.007 0.037 0.810
S 0.025 0.779 0.390
N 0.138 0.147 0.468
N 0.867 0.712 0.094
N 0.520 0.099 0.253
N 0.159 0.104 0.120
N 0.487 0.837 0.512
N 0.744 0.287 0.047
N 0.005 0.096 0.490
N 0.668 0.378 0.081
N 0.780 0.939 0.656
N 0.238 0.137 0.949
N 0.616 0.767 0.540
N 0.382 0.055 0.939
N 0.037 0.297 0.281
N 0.112 0.000 0.146
N 0.762 0.059 0.634
N 0.597 0.808 0.822
N 0.638 0.040 0.217
N 0.735 0.734 0.843
N 0.006 0.179 0.294
N 0.837 0.665 0.216
F 0.994 0.547 0.962
F 0.962 0.479 0.516
F 0.582 0.729 0.998
F 0.592 0.141 0.417
F 0.168 0.660 0.579
F 0.219 0.697 0.883
F 0.441 0.697 0.145
F 0.346 0.384 0.376
F 0.776 0.293 0.887
F 0.543 0.461 0.800
F 0.547 0.452 0.239
F 0.480 0.362 0.496
F 0.378 0.442 0.942
F 0.554 0.167 0.789
F 0.590 0.967 0.066
F 0.221 0.464 0.159
F 0.123 0.444 0.847
F 0.300 0.013 0.719
F 0.880 0.883 0.979
F 0.729 0.395 0.396
Si has 4 N/F at 1.55–1.68 Å; Ge has 2 or 3 F at 1.69–1.74 Å; C has 0 to 2 N/F at 1.21–1.38 Å; C–C contacts of 1.22–1.46 Å; C–S contacts of 1.62–1.73 Å; C–Se contacts of 1.88–1.91 Å; N–N contacts of 1.10 Å; Se–C contacts of 1.88–1.91 Å.
Volume 18.26 Å³/atom. Energy +2.8 meV/atom.
By those neighbours, no two Si share an anion; no two Ge share an anion; the C polyhedra share corners with one another and form isolated groups; no two Se share an anion; no two S share an anion. All the bonds between cations and anions together form isolated groups.

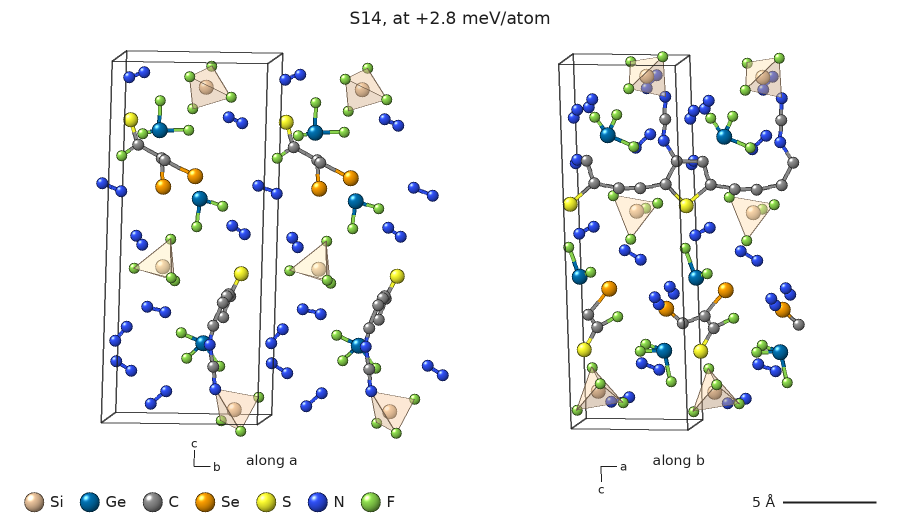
S14, at +2.8 meV/atom, seen along a (left) and along b (right), with its conventional cell outlined. Polyhedra are drawn round Si.

S22, with 60 atoms in the cell that was calculated:
P1; a 6.459, b 9.024, c 18.953, α 92.9, β 93.7, γ 93.6
Si 0.948 0.546 0.097
Si 0.498 0.388 0.519
Si 0.467 0.847 0.980
Ge 0.461 0.260 0.207
Ge 0.847 0.543 0.815
Ge 0.932 0.582 0.379
C 0.890 0.661 0.676
C 0.985 0.634 0.742
C 0.487 0.674 0.662
C 0.205 0.646 0.741
C 0.237 0.240 0.267
C 0.158 0.358 0.308
C 0.274 0.671 0.675
C 0.142 0.102 0.264
C 0.674 0.668 0.663
C 0.338 0.681 0.861
Se 0.264 0.550 0.314
Se 0.926 0.318 0.361
S 0.036 0.946 0.258
S 0.070 0.692 0.614
N 0.196 0.001 0.507
N 0.345 0.716 0.924
N 0.547 0.052 0.729
N 0.953 0.058 0.851
N 0.691 0.054 0.546
N 0.361 0.298 0.956
N 0.157 0.029 0.453
N 0.486 0.367 0.934
N 0.496 0.886 0.359
N 0.935 0.075 0.084
N 0.722 0.937 0.554
N 0.915 0.158 0.045
N 0.030 0.273 0.701
N 0.060 0.005 0.887
N 0.633 0.962 0.375
N 0.533 0.793 0.189
N 0.445 0.004 0.768
N 0.421 0.712 0.160
N 0.047 0.160 0.678
N 0.341 0.636 0.800
F 0.075 0.574 0.032
F 0.704 0.568 0.424
F 0.648 0.780 0.024
F 0.487 0.293 0.448
F 0.830 0.684 0.312
F 0.939 0.694 0.143
F 0.760 0.666 0.876
F 0.379 0.298 0.574
F 0.389 0.231 0.120
F 0.604 0.425 0.217
F 0.648 0.421 0.785
F 0.728 0.417 0.548
F 0.725 0.482 0.074
F 0.632 0.128 0.223
F 0.561 0.983 0.943
F 0.010 0.442 0.864
F 0.056 0.432 0.144
F 0.062 0.703 0.442
F 0.312 0.903 0.034
F 0.386 0.533 0.509
Si has 4 N/F at 1.55–1.67 Å; Ge has 3 F at 1.69–1.75 Å; C has 0 to 2 N at 1.21–1.38 Å; C–C contacts of 1.22–1.42 Å; C–S contacts of 1.52–1.73 Å; C–Se contacts of 1.82–1.88 Å; N–N contacts of 1.10 Å; Se–C contacts of 1.82–1.88 Å.
Volume 18.31 Å³/atom. Energy +4.8 meV/atom.
By those neighbours, no two Si share an anion; no two Ge share an anion; the C polyhedra share corners with one another and form isolated groups; no two Se share an anion; no two S share an anion. All the bonds between cations and anions together form isolated groups.

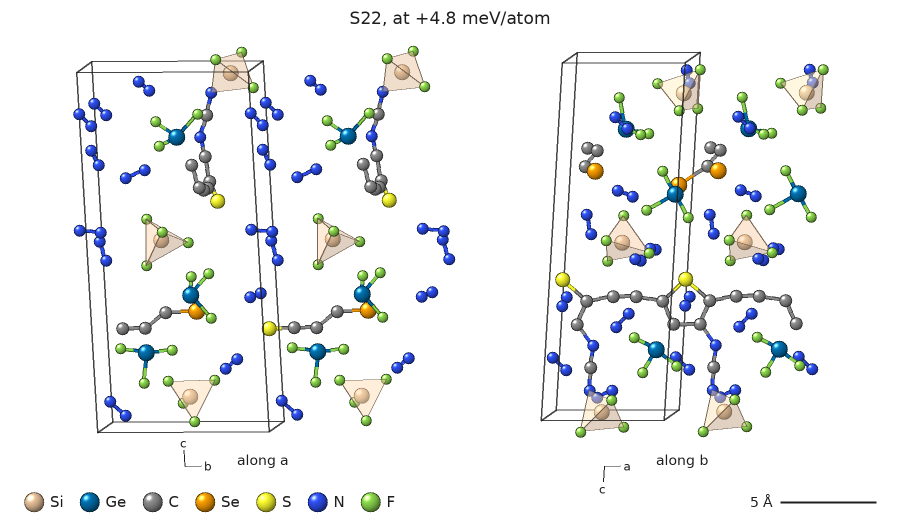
S22, at +4.8 meV/atom, seen along a (left) and along b (right), with its conventional cell outlined. Polyhedra are drawn round Si.

S29, with 60 atoms in the cell that was calculated:
P1; a 6.459, b 8.921, c 19.243, α 97.5, β 91.9, γ 92.4
Si 0.837 0.507 0.088
Si 0.334 0.435 0.518
Si 0.267 0.821 0.987
Ge 0.302 0.234 0.220
Ge 0.666 0.576 0.801
Ge 0.793 0.564 0.367
C 0.721 0.709 0.672
C 0.809 0.673 0.734
C 0.318 0.724 0.660
C 0.028 0.687 0.735
C 0.946 0.233 0.306
C 0.106 0.324 0.284
C 0.105 0.720 0.672
C 0.922 0.083 0.281
C 0.506 0.717 0.659
C 0.148 0.699 0.854
Se 0.143 0.525 0.311
Se 0.742 0.302 0.371
S 0.890 0.917 0.253
S 0.906 0.747 0.613
N 0.043 0.025 0.506
N 0.149 0.716 0.918
N 0.449 0.083 0.745
N 0.787 0.101 0.882
N 0.521 0.109 0.552
N 0.246 0.300 0.932
N 0.004 0.037 0.451
N 0.361 0.378 0.913
N 0.357 0.871 0.361
N 0.683 0.072 0.105
N 0.569 0.999 0.565
N 0.764 0.083 0.057
N 0.895 0.296 0.694
N 0.869 0.000 0.863
N 0.497 0.932 0.386
N 0.409 0.764 0.186
N 0.328 0.051 0.780
N 0.284 0.684 0.163
N 0.951 0.181 0.684
N 0.159 0.670 0.791
F 0.991 0.523 0.029
F 0.563 0.582 0.414
F 0.446 0.735 0.018
F 0.308 0.321 0.449
F 0.701 0.644 0.296
F 0.802 0.666 0.128
F 0.570 0.696 0.867
F 0.209 0.369 0.576
F 0.194 0.149 0.142
F 0.488 0.360 0.201
F 0.472 0.454 0.765
F 0.566 0.455 0.542
F 0.628 0.433 0.056
F 0.426 0.092 0.252
F 0.362 0.974 0.968
F 0.825 0.468 0.844
F 0.931 0.406 0.140
F 0.921 0.709 0.423
F 0.108 0.857 0.045
F 0.240 0.587 0.506
Si has 4 N/F at 1.55–1.67 Å; Ge has 3 F at 1.69–1.76 Å; C has 0 to 2 N at 1.21–1.38 Å; C–C contacts of 1.22–1.41 Å; C–S contacts of 1.52–1.73 Å; C–Se contacts of 1.81–1.90 Å; N–N contacts of 1.10 Å; Se–C contacts of 1.81–1.90 Å.
Volume 18.29 Å³/atom. Energy +5.6 meV/atom.
By those neighbours, no two Si share an anion; no two Ge share an anion; the C polyhedra share corners with one another and form isolated groups; no two Se share an anion; no two S share an anion. All the bonds between cations and anions together form isolated groups.

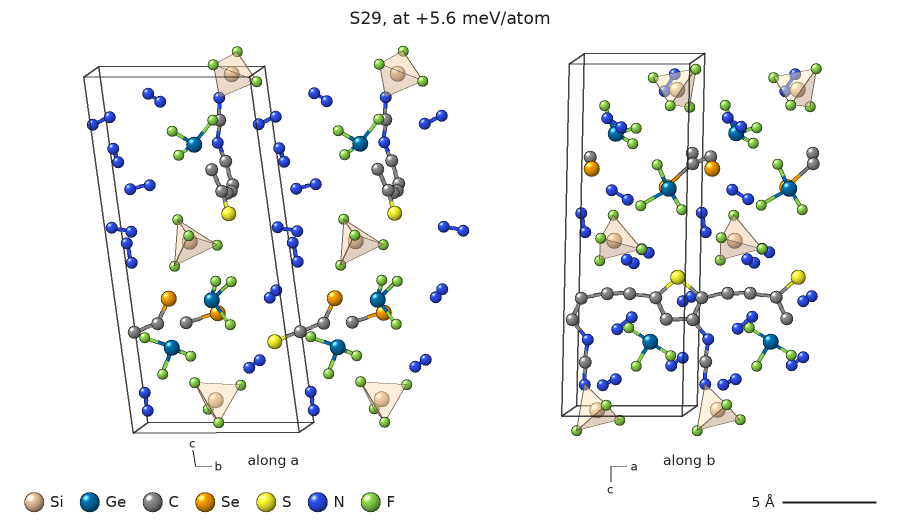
S29, at +5.6 meV/atom, seen along a (left) and along b (right), with its conventional cell outlined. Polyhedra are drawn round Si.

S31, with 60 atoms in the cell that was calculated:
P1; a 6.455, b 8.914, c 19.176, α 93.1, β 92.8, γ 92.5
Si 0.979 0.543 0.091
Si 0.499 0.410 0.519
Si 0.447 0.849 0.977
Ge 0.453 0.251 0.220
Ge 0.849 0.555 0.809
Ge 0.952 0.560 0.368
C 0.895 0.671 0.671
C 0.988 0.644 0.736
C 0.491 0.684 0.658
C 0.207 0.657 0.736
C 0.100 0.237 0.306
C 0.260 0.331 0.284
C 0.279 0.681 0.670
C 0.074 0.092 0.282
C 0.679 0.677 0.658
C 0.333 0.693 0.854
Se 0.299 0.529 0.311
Se 0.900 0.297 0.371
S 0.041 0.930 0.254
S 0.076 0.700 0.610
N 0.209 0.000 0.505
N 0.335 0.726 0.916
N 0.564 0.054 0.732
N 0.944 0.088 0.857
N 0.687 0.076 0.550
N 0.375 0.316 0.960
N 0.167 0.020 0.451
N 0.489 0.375 0.930
N 0.512 0.866 0.360
N 0.837 0.103 0.102
N 0.734 0.962 0.558
N 0.906 0.123 0.052
N 0.041 0.276 0.700
N 0.061 0.029 0.887
N 0.655 0.922 0.384
N 0.554 0.791 0.185
N 0.455 0.014 0.770
N 0.428 0.716 0.161
N 0.064 0.161 0.679
N 0.341 0.648 0.794
F 0.123 0.574 0.030
F 0.726 0.570 0.415
F 0.623 0.774 0.020
F 0.470 0.306 0.451
F 0.856 0.651 0.296
F 0.946 0.693 0.133
F 0.756 0.679 0.869
F 0.376 0.336 0.577
F 0.341 0.175 0.144
F 0.636 0.381 0.200
F 0.655 0.430 0.780
F 0.733 0.426 0.543
F 0.768 0.472 0.061
F 0.581 0.106 0.253
F 0.547 0.991 0.945
F 0.013 0.454 0.858
F 0.084 0.433 0.140
F 0.084 0.695 0.422
F 0.284 0.901 0.029
F 0.406 0.564 0.506
Si has 4 N/F at 1.55–1.67 Å; Ge has 3 F at 1.69–1.76 Å; C has 0 to 2 N at 1.21–1.38 Å; C–C contacts of 1.22–1.41 Å; C–S contacts of 1.51–1.73 Å; C–Se contacts of 1.81–1.90 Å; N–N contacts of 1.10 Å; Se–C contacts of 1.81–1.90 Å.
Volume 18.32 Å³/atom. Energy +5.6 meV/atom.
By those neighbours, no two Si share an anion; no two Ge share an anion; the C polyhedra share corners with one another and form isolated groups; no two Se share an anion; no two S share an anion. All the bonds between cations and anions together form isolated groups.

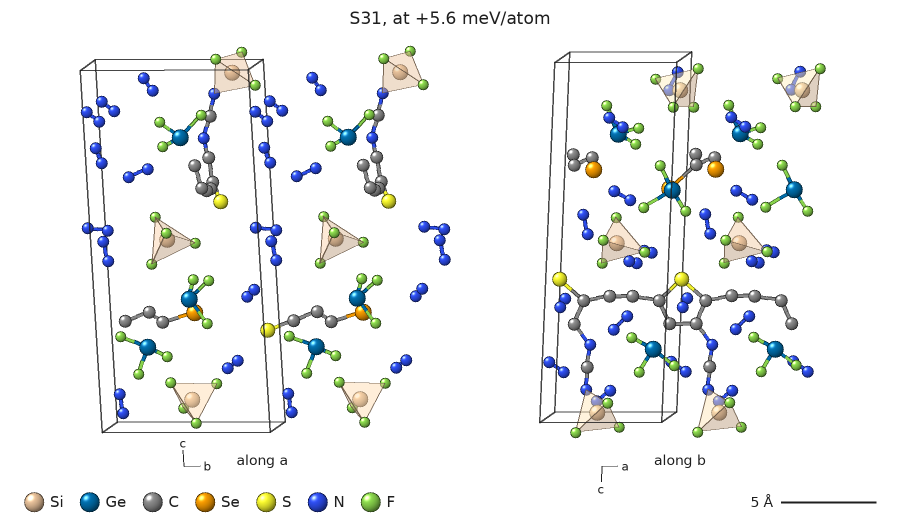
S31, at +5.6 meV/atom, seen along a (left) and along b (right), with its conventional cell outlined. Polyhedra are drawn round Si.

S34, with 60 atoms in the cell that was calculated:
P1; a 6.457, b 8.932, c 19.432, α 98.9, β 90.6, γ 93.5
Si 0.842 0.501 0.089
Si 0.333 0.448 0.516
Si 0.272 0.810 0.988
Ge 0.307 0.240 0.218
Ge 0.669 0.567 0.801
Ge 0.798 0.574 0.368
C 0.736 0.704 0.676
C 0.819 0.666 0.737
C 0.334 0.721 0.664
C 0.039 0.681 0.738
C 0.944 0.241 0.303
C 0.108 0.332 0.282
C 0.120 0.717 0.676
C 0.920 0.090 0.278
C 0.522 0.713 0.664
C 0.152 0.689 0.856
Se 0.148 0.534 0.310
Se 0.736 0.311 0.367
S 0.890 0.923 0.249
S 0.925 0.746 0.619
N 0.915 0.047 0.506
N 0.150 0.705 0.919
N 0.467 0.078 0.753
N 0.800 0.095 0.886
N 0.444 0.099 0.556
N 0.265 0.292 0.939
N 0.963 0.051 0.452
N 0.368 0.369 0.914
N 0.339 0.885 0.361
N 0.690 0.068 0.104
N 0.362 0.003 0.576
N 0.777 0.077 0.056
N 0.899 0.289 0.692
N 0.878 0.991 0.867
N 0.477 0.946 0.388
N 0.414 0.766 0.187
N 0.331 0.050 0.783
N 0.285 0.688 0.163
N 0.976 0.182 0.682
N 0.165 0.662 0.793
F 0.001 0.517 0.031
F 0.565 0.593 0.415
F 0.443 0.721 0.018
F 0.297 0.336 0.447
F 0.714 0.660 0.300
F 0.802 0.660 0.129
F 0.573 0.687 0.869
F 0.204 0.383 0.573
F 0.202 0.155 0.141
F 0.497 0.367 0.201
F 0.473 0.445 0.765
F 0.567 0.458 0.538
F 0.636 0.421 0.056
F 0.424 0.098 0.249
F 0.377 0.961 0.970
F 0.823 0.458 0.842
F 0.934 0.405 0.141
F 0.930 0.713 0.427
F 0.113 0.850 0.046
F 0.253 0.605 0.509
Si has 4 N/F at 1.55–1.67 Å; Ge has 3 F at 1.69–1.76 Å; C has 0 to 2 N at 1.21–1.38 Å; C–C contacts of 1.22–1.41 Å; C–S contacts of 1.51–1.73 Å; C–Se contacts of 1.81–1.90 Å; N–N contacts of 1.10 Å; Se–C contacts of 1.81–1.90 Å.
Volume 18.41 Å³/atom. Energy +6.0 meV/atom.
By those neighbours, no two Si share an anion; no two Ge share an anion; the C polyhedra share corners with one another and form isolated groups; no two Se share an anion; no two S share an anion. All the bonds between cations and anions together form isolated groups.

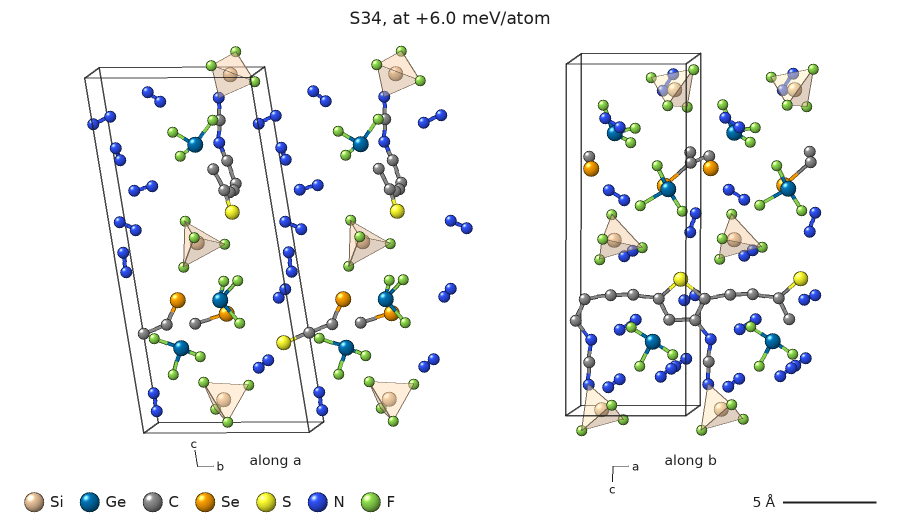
S34, at +6.0 meV/atom, seen along a (left) and along b (right), with its conventional cell outlined. Polyhedra are drawn round Si.

The lowest state's formation energy from the elements is -1.105 eV per atom. It lies at +188.5 meV/atom against the lowest mixture of the competing phases that were tried. At 0 K in this potential, Si3Ge3C10Se2S2N20F20 is unstable against decomposition into GeF4, SiF4, GeS2, Se, C and N2. In this potential, at 100 K Si3Ge3C10Se2S2N20F20 is unstable, and would split into C, GeF4, GeS2, Se, SiF4 and N2 gas; at 200 K it is unstable, and would split into C, GeF4, GeS2, Se, N2 gas and SiF4 gas; at 300, 450 and 600 K it is unstable, and would split into C, GeS2, Se, GeF4 gas, N2 gas and SiF4 gas; at 750 and 900 K it is unstable, and would split into C, GeS2, GeF4 gas, N2 gas, Se8 gas and SiF4 gas.
